# Infrared spectrum and reflectivity: MgAlAt5, polymorph S5

The nominal charges in MgAlAt5 are Mg +2, Al +3 and At -1.

## The lines

A vibration absorbs infrared light if it moves charge. Its dipole p is the sum over the atoms of the Born charge times the mass-weighted eigenvector over the root of the mass. The modes are from r²SCAN+rVV10 and the Born charges from r²SCAN, both in our DFT code. A line's strength, averaged over directions, is 974.88 |p|² in km/mol of cells, with p in e/√amu. For the strongest, at 161 cm⁻¹ (Au), that is 974.88 × 1.00436 = 979.1 km/mol, or 244.8 for each of the cell's 4 formula units.

| cm⁻¹ | µm | Symmetry | Strength (km/mol per formula unit) | Share of all (%) | Share along x, y, z (%) | Kinetic energy and motion |
| --- | --- | --- | --- | --- | --- | --- |
| 12.1 | 823.2 | Au | 0.0190 | 0.0 | 84 0 16 | At 95% |
| 12.9 | 776.9 | Au | 0.0142 | 0.0 | 1 98 1 | At 96% |
| 21.6 | 463.3 | Au | 0.0006 | 0.0 | 2 38 60 | At 99% |
| 22.3 | 448.1 | Au | 0.0678 | 0.0 | 12 0 88 | At 99% |
| 26.8 | 373.0 | Au | 0.0256 | 0.0 | 21 0 79 | At 95% |
| 29.3 | 341.0 | Au | 0.403 | 0.0 | 86 0 14 | At 99% |
| 30.2 | 330.8 | Au | 0.0089 | 0.0 | 2 98 0 | At 98% |
| 40.1 | 249.5 | Au | 0.0105 | 0.0 | 54 28 18 | At 99% |
| 40.9 | 244.2 | Au | 0.773 | 0.1 | 74 0 26 | At 96% |
| 42.1 | 237.4 | Au | 0.315 | 0.0 | 76 1 23 | At 95% |
| 43.4 | 230.5 | Au | 0.216 | 0.0 | 1 99 0 | At 97% |
| 46.2 | 216.3 | Au | 0.0308 | 0.0 | 100 0 0 | At 94% |
| 47.5 | 210.5 | Au | 0.0247 | 0.0 | 0 100 0 | At 96% |
| 49.1 | 203.6 | Au | 0.0235 | 0.0 | 0 100 0 | At 97% |
| 50.5 | 198.1 | Au | 0.825 | 0.1 | 79 0 21 | At 98% |
| 52.2 | 191.5 | Au | 0.314 | 0.0 | 0 100 0 | At 96% |
| 55.0 | 181.9 | Au | 0.192 | 0.0 | 88 6 6 | At 99% |
| 56.4 | 177.3 | Au | 0.167 | 0.0 | 0 97 3 | At 97% |
| 58.7 | 170.3 | Au | 0.244 | 0.0 | 95 5 0 | At 97% |
| 60.0 | 166.7 | Au | 2.26 | 0.2 | 87 0 13 | At 93% |
| 63.2 | 158.2 | Au | 0.0133 | 0.0 | 3 37 59 | At 94% |
| 63.8 | 156.7 | Au | 0.0539 | 0.0 | 51 2 47 | At 99% |
| 67.7 | 147.8 | Au | 0.0167 | 0.0 | 0 99 0 | At 95% |
| 71.5 | 139.8 | Au | 0.179 | 0.0 | 0 100 0 | At 96% |
| 74.8 | 133.7 | Au | 0.0642 | 0.0 | 76 4 20 | At 100% |
| 101.1 | 98.9 | Au | 0.512 | 0.0 | 2 0 98 | At 99% |
| 103.9 | 96.3 | Au | 0.978 | 0.1 | 0 100 0 | At 99% |
| 147.3 | 67.9 | Au | 54.6 | 4.1 | 0 100 0 | Mg 93% |
| 154.6 | 64.7 | Au | 133 | 10.0 | 2 98 0 | Mg 94% |
| 158.3 | 63.2 | Au | 114 | 8.6 | 30 70 0 | Mg 93% |
| 160.6 | 62.3 | Au | 245 | 18.4 | 99 1 0 | Mg 94% |
| 161.0 | 62.1 | Au | 20.7 | 1.6 | 6 94 0 | Mg 92% |
| 186.0 | 53.8 | Au | 1.42 | 0.1 | 96 4 0 | Mg 94% |
| 187.8 | 53.3 | Au | 220 | 16.6 | 100 0 0 | Al 89% |
| 204.1 | 49.0 | Au | 0.551 | 0.0 | 55 2 44 | Mg 96% |
| 234.0 | 42.7 | Au | 0.0110 | 0.0 | 20 21 59 | Mg 95% |
| 256.6 | 39.0 | Au | 5.55 | 0.4 | 0 100 0 | Al 93% |
| 258.2 | 38.7 | Au | 145 | 10.9 | 0 0 100 | Mg 94% |
| 266.4 | 37.5 | Au | 171 | 12.9 | 0 100 0 | Al 90% |
| 291.7 | 34.3 | Au | 29.3 | 2.2 | 82 0 18 | Al 91% |
| 369.6 | 27.1 | Au | 32.9 | 2.5 | 0 100 0 | Al 93% |
| 387.1 | 25.8 | Au | 146 | 11.0 | 2 0 98 | Al 93% |

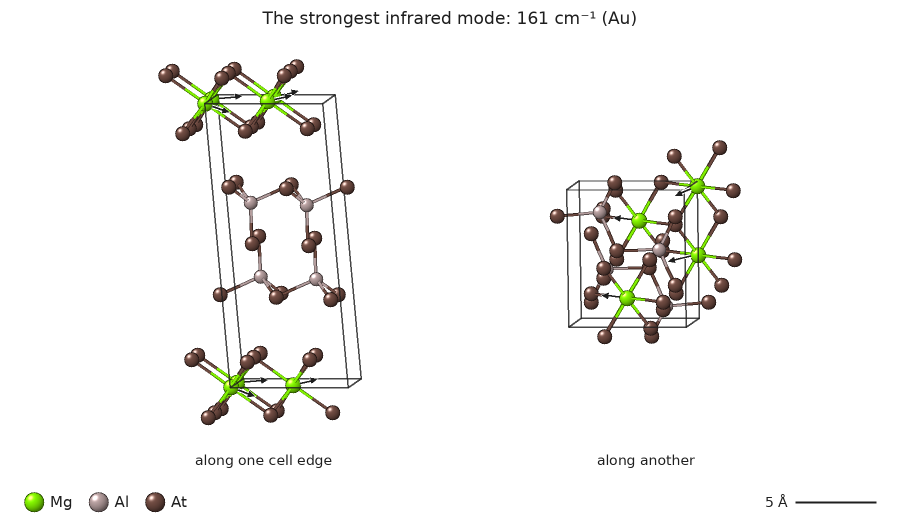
The strongest infrared mode of polymorph S5 of MgAlAt5, at 161 cm⁻¹ (Au). Its kinetic energy and motion: Mg 94%. The arrows give the atoms' displacements, much enlarged and seen along two edges of the cell. Those under 15% of the largest are left out.

## The spectrum

A line's oscillator tensor is S(αβ) = 4π(e²/4πε₀) p(α) p(β)/V, with e²/4πε₀ = 14.400 eV Å and V = 1146.61 Å³, times 521.47² to put it in cm⁻². With ε∞, from the permittivity's run, in the last row:

| cm⁻¹ | S xx | yy | zz | yz | xz | xy |
| --- | --- | --- | --- | --- | --- | --- |
| 12.1 | 3 | 0 | 1 | 0 | 1 | 0 |
| 12.9 | 0 | 2 | 0 | 0 | 0 | 0 |
| 21.6 | 0 | 0 | 0 | 0 | 0 | 0 |
| 22.3 | 1 | 0 | 11 | 0 | -4 | 0 |
| 26.8 | 1 | 0 | 4 | 0 | 2 | 0 |
| 29.3 | 61 | 0 | 10 | 0 | 25 | 0 |
| 30.2 | 0 | 2 | 0 | 0 | 0 | 0 |
| 40.1 | 1 | 1 | 0 | 0 | -1 | -1 |
| 40.9 | 100 | 0 | 36 | -3 | -60 | 4 |
| 42.1 | 42 | 1 | 13 | -3 | -23 | 5 |
| 43.4 | 0 | 38 | 0 | 2 | 0 | -4 |
| 46.2 | 5 | 0 | 0 | 0 | 0 | 0 |
| 47.5 | 0 | 4 | 0 | 0 | 0 | 0 |
| 49.1 | 0 | 4 | 0 | 0 | 0 | 0 |
| 50.5 | 115 | 0 | 30 | -2 | -59 | 5 |
| 52.2 | 0 | 55 | 0 | -1 | 0 | -1 |
| 55.0 | 30 | 2 | 2 | 2 | -8 | -8 |
| 56.4 | 0 | 28 | 1 | 5 | 0 | 1 |
| 58.7 | 41 | 2 | 0 | 0 | -1 | -10 |
| 60.0 | 348 | 0 | 50 | 5 | 132 | 13 |
| 63.2 | 0 | 1 | 1 | -1 | 0 | 0 |
| 63.8 | 5 | 0 | 4 | 1 | 5 | 1 |
| 67.7 | 0 | 3 | 0 | 0 | 0 | 0 |
| 71.5 | 0 | 31 | 0 | -1 | 0 | 0 |
| 74.8 | 9 | 0 | 2 | 1 | -4 | -2 |
| 101.1 | 2 | 0 | 88 | 1 | 13 | 0 |
| 103.9 | 0 | 172 | 0 | -2 | 0 | 0 |
| 147.3 | 28 | 9590 | 0 | -63 | -3 | 518 |
| 154.6 | 511 | 22909 | 3 | -240 | -36 | 3422 |
| 158.3 | 5984 | 14096 | 11 | 401 | -261 | -9184 |
| 160.6 | 42593 | 483 | 25 | -111 | -1041 | 4538 |
| 161.0 | 201 | 3444 | 0 | -16 | -4 | 833 |
| 186.0 | 241 | 9 | 0 | -1 | -7 | 46 |
| 187.8 | 38677 | 0 | 27 | 2 | 1021 | 67 |
| 204.1 | 53 | 2 | 42 | 8 | 47 | 9 |
| 234.0 | 0 | 0 | 1 | -1 | 1 | 0 |
| 256.6 | 0 | 974 | 3 | 52 | 0 | -3 |
| 258.2 | 34 | 0 | 25542 | 8 | 929 | 0 |
| 266.4 | 0 | 30194 | 0 | -55 | 0 | -12 |
| 291.7 | 4221 | 0 | 941 | -17 | -1993 | 36 |
| 369.6 | 0 | 5789 | 1 | -79 | 0 | 3 |
| 387.1 | 471 | 0 | 25224 | 56 | 3447 | 8 |
| ε∞ | 4.809 | 4.682 | 4.466 | -0.001 | 0.008 | 0.001 |

Each line is a damped oscillator, which adds S/(ω₀² − ω² − iγω) to ε∞. A harmonic calculation gives no γ, so for drawing and tabulating the curves it is set to 3 cm⁻¹ plus 2% of ω₀, which is a setting and not a result. The peaks' heights rest on that, and their areas don't. With the complex index N = √ε, the reflectivity at normal incidence is |(N − 1)/(N + 1)|² and the absorption coefficient is 4πω Im N, with ω in cm⁻¹. Where a line is strong enough for its longitudinal frequency to lie well above it compared with the damping, the real part of the permittivity along its polarisation is negative over much of the range between the two, so light of that polarisation is strongly reflected there (a reststrahlen band), with a peak reflectivity that depends on the assumed damping. The permittivity has off-diagonal entries, which mix the polarisations, so these curves from its diagonal are approximate.

| cm⁻¹ | ε xx (real, imaginary) | ε yy (real, imaginary) | ε zz (real, imaginary) | Reflectivity along x, y, z (%) | Mean absorption (cm⁻¹) |
| --- | --- | --- | --- | --- | --- |
| 5 | 8.25, 0.01 | 7.38, 0.01 | 5.14, 0.00 | 23.4 21.3 15.1 | 0.0709 |
| 10 | 8.29, 0.04 | 7.40, 0.02 | 5.16, 0.01 | 23.5 21.4 15.1 | 0.580 |
| 15 | 8.27, 0.04 | 7.36, 0.03 | 5.16, 0.02 | 23.4 21.3 15.1 | 1.06 |
| 20 | 8.37, 0.06 | 7.40, 0.02 | 5.22, 0.06 | 23.6 21.4 15.3 | 2.24 |
| 25 | 8.52, 0.14 | 7.44, 0.02 | 5.13, 0.08 | 24.0 21.5 15.0 | 4.72 |
| 30 | 8.20, 0.56 | 7.48, 0.04 | 5.08, 0.11 | 23.3 21.6 14.8 | 16.3 |
| 35 | 8.43, 0.18 | 7.54, 0.04 | 5.15, 0.05 | 23.8 21.7 15.1 | 7.17 |
| 40 | 8.73, 0.74 | 7.65, 0.10 | 5.22, 0.24 | 24.5 22.0 15.3 | 32.9 |
| 45 | 8.21, 0.36 | 7.53, 0.20 | 5.01, 0.09 | 23.3 21.7 14.6 | 22.7 |
| 50 | 8.49, 0.72 | 7.68, 0.22 | 5.08, 0.17 | 24.0 22.1 14.9 | 42.2 |
| 55 | 8.51, 0.55 | 7.55, 0.24 | 5.05, 0.08 | 24.0 21.8 14.8 | 35.6 |
| 60 | 8.01, 1.61 | 7.58, 0.12 | 5.02, 0.22 | 23.4 21.8 14.7 | 88.9 |
| 65 | 7.73, 0.32 | 7.74, 0.09 | 4.96, 0.06 | 22.2 22.2 14.5 | 23.5 |
| 70 | 8.12, 0.15 | 7.87, 0.15 | 5.01, 0.02 | 23.1 22.5 14.6 | 17.0 |
| 75 | 8.35, 0.14 | 7.91, 0.11 | 5.04, 0.02 | 23.6 22.6 14.7 | 15.5 |
| 80 | 8.54, 0.12 | 8.08, 0.10 | 5.06, 0.01 | 24.0 23.0 14.8 | 13.7 |
| 85 | 8.75, 0.12 | 8.25, 0.11 | 5.08, 0.01 | 24.5 23.4 14.9 | 15.3 |
| 90 | 8.96, 0.13 | 8.45, 0.13 | 5.11, 0.02 | 24.9 23.8 14.9 | 18.4 |
| 95 | 9.19, 0.15 | 8.70, 0.17 | 5.14, 0.03 | 25.4 24.4 15.1 | 24.2 |
| 100 | 9.44, 0.18 | 9.01, 0.27 | 5.16, 0.16 | 25.9 25.0 15.1 | 45.1 |
| 105 | 9.74, 0.20 | 9.04, 0.48 | 5.03, 0.06 | 26.5 25.1 14.7 | 55.2 |
| 110 | 10.09, 0.24 | 9.43, 0.31 | 5.08, 0.02 | 27.2 25.9 14.8 | 42.8 |
| 115 | 10.51, 0.29 | 9.94, 0.35 | 5.10, 0.02 | 27.9 26.9 14.9 | 49.9 |
| 120 | 11.03, 0.36 | 10.58, 0.44 | 5.13, 0.02 | 28.9 28.1 15.0 | 63.5 |
| 125 | 11.67, 0.47 | 11.41, 0.61 | 5.15, 0.01 | 30.0 29.5 15.1 | 84.6 |
| 130 | 12.51, 0.62 | 12.59, 0.90 | 5.17, 0.02 | 31.3 31.5 15.1 | 118 |
| 135 | 13.65, 0.86 | 14.40, 1.49 | 5.19, 0.02 | 33.0 34.1 15.2 | 179 |
| 140 | 15.28, 1.30 | 17.51, 3.07 | 5.21, 0.02 | 35.2 38.2 15.3 | 314 |
| 145 | 17.81, 2.21 | 22.16, 9.96 | 5.23, 0.02 | 38.3 44.8 15.3 | 789 |
| 150 | 22.20, 4.57 | 17.47, 15.69 | 5.26, 0.02 | 42.8 46.0 15.4 | 1396 |
| 155 | 29.96, 13.83 | 7.31, 32.74 | 5.29, 0.04 | 50.4 58.5 15.5 | 3157 |
| 160 | 14.28, 46.73 | -11.88, 21.08 | 5.30, 0.06 | 63.2 67.1 15.5 | 5642 |
| 165 | -12.58, 15.97 | -9.75, 6.18 | 5.31, 0.04 | 68.8 73.8 15.6 | 5065 |
| 170 | -3.12, 5.70 | -4.82, 2.46 | 5.35, 0.03 | 48.5 70.9 15.7 | 3177 |
| 175 | 3.20, 4.13 | -2.11, 1.34 | 5.39, 0.04 | 20.5 59.9 15.8 | 1856 |
| 180 | 9.24, 6.11 | -0.46, 0.85 | 5.44, 0.04 | 30.9 32.4 16.0 | 1368 |
| 185 | 14.46, 19.27 | 0.65, 0.60 | 5.49, 0.06 | 48.2 3.7 16.1 | 1976 |
| 190 | -13.68, 21.75 | 1.46, 0.45 | 5.53, 0.06 | 69.0 1.7 16.3 | 3689 |
| 195 | -10.53, 5.86 | 2.08, 0.36 | 5.59, 0.06 | 76.4 3.6 16.5 | 2857 |
| 200 | -6.11, 2.48 | 2.59, 0.30 | 5.67, 0.08 | 77.0 5.6 16.7 | 2203 |
| 205 | -3.64, 1.40 | 3.02, 0.26 | 5.73, 0.10 | 74.3 7.3 16.9 | 1750 |
| 210 | -2.07, 0.89 | 3.39, 0.24 | 5.83, 0.10 | 68.6 8.8 17.2 | 1370 |
| 215 | -0.98, 0.63 | 3.73, 0.23 | 5.96, 0.12 | 56.4 10.1 17.5 | 1009 |
| 220 | -0.18, 0.47 | 4.06, 0.23 | 6.11, 0.15 | 30.4 11.4 18.0 | 619 |
| 225 | 0.44, 0.37 | 4.38, 0.24 | 6.31, 0.19 | 5.1 12.5 18.5 | 334 |
| 230 | 0.93, 0.30 | 4.72, 0.27 | 6.56, 0.26 | 0.6 13.7 19.3 | 256 |
| 235 | 1.34, 0.25 | 5.11, 0.33 | 6.92, 0.37 | 0.8 15.0 20.2 | 246 |
| 240 | 1.68, 0.21 | 5.56, 0.42 | 7.45, 0.59 | 1.8 16.5 21.6 | 281 |
| 245 | 1.97, 0.18 | 6.16, 0.61 | 8.30, 1.07 | 2.9 18.3 23.7 | 383 |
| 250 | 2.23, 0.17 | 7.01, 1.01 | 9.73, 2.43 | 4.0 20.7 27.4 | 662 |
| 255 | 2.46, 0.16 | 8.18, 2.06 | 10.77, 7.56 | 5.0 24.1 34.4 | 1602 |
| 260 | 2.66, 0.16 | 9.70, 4.35 | 0.40, 10.12 | 5.8 29.2 41.6 | 3197 |
| 265 | 2.86, 0.15 | 7.75, 12.33 | -0.41, 3.22 | 6.6 39.9 28.1 | 3596 |
| 270 | 3.06, 0.15 | -3.01, 7.89 | 1.22, 1.32 | 7.4 48.3 6.5 | 3365 |
| 275 | 3.27, 0.19 | -1.54, 2.65 | 2.21, 0.71 | 8.3 39.9 4.9 | 2079 |
| 280 | 3.52, 0.28 | 0.06, 1.22 | 2.84, 0.47 | 9.4 16.1 6.8 | 1140 |
| 285 | 3.84, 0.56 | 1.04, 0.69 | 3.29, 0.40 | 10.8 2.5 8.5 | 690 |
| 290 | 3.72, 1.49 | 1.67, 0.45 | 3.53, 0.53 | 12.0 2.3 9.6 | 843 |
| 295 | 2.47, 1.10 | 2.11, 0.32 | 3.45, 0.40 | 7.0 3.6 9.2 | 688 |
| 300 | 2.66, 0.41 | 2.44, 0.24 | 3.65, 0.22 | 6.0 4.9 9.8 | 324 |
| 305 | 2.93, 0.21 | 2.69, 0.19 | 3.84, 0.15 | 6.9 5.9 10.5 | 200 |
| 310 | 3.11, 0.13 | 2.90, 0.15 | 3.99, 0.12 | 7.6 6.8 11.1 | 148 |
| 315 | 3.24, 0.10 | 3.07, 0.13 | 4.11, 0.11 | 8.2 7.5 11.5 | 119 |
| 320 | 3.35, 0.07 | 3.22, 0.12 | 4.23, 0.10 | 8.6 8.1 11.9 | 103 |
| 325 | 3.44, 0.06 | 3.35, 0.10 | 4.33, 0.10 | 9.0 8.6 12.3 | 92.9 |
| 330 | 3.52, 0.05 | 3.47, 0.10 | 4.43, 0.10 | 9.3 9.1 12.7 | 87.7 |
| 335 | 3.58, 0.05 | 3.59, 0.10 | 4.53, 0.10 | 9.5 9.6 13.0 | 86.5 |
| 340 | 3.65, 0.04 | 3.70, 0.10 | 4.64, 0.11 | 9.8 10.0 13.4 | 89.6 |
| 345 | 3.70, 0.04 | 3.82, 0.11 | 4.76, 0.13 | 10.0 10.4 13.8 | 98.4 |
| 350 | 3.75, 0.04 | 3.95, 0.14 | 4.89, 0.15 | 10.2 10.9 14.2 | 116 |
| 355 | 3.80, 0.03 | 4.11, 0.21 | 5.04, 0.19 | 10.4 11.5 14.8 | 152 |
| 360 | 3.84, 0.03 | 4.31, 0.38 | 5.24, 0.25 | 10.5 12.4 15.4 | 232 |
| 365 | 3.89, 0.03 | 4.48, 0.88 | 5.50, 0.36 | 10.7 13.4 16.2 | 446 |
| 370 | 3.93, 0.03 | 3.65, 1.53 | 5.87, 0.57 | 10.8 11.9 17.4 | 801 |
| 375 | 3.97, 0.04 | 3.06, 0.75 | 6.40, 1.03 | 11.0 8.2 19.2 | 668 |
| 380 | 4.02, 0.06 | 3.25, 0.33 | 7.09, 2.25 | 11.2 8.3 22.0 | 835 |
| 385 | 4.03, 0.12 | 3.43, 0.18 | 6.18, 5.33 | 11.2 8.9 26.2 | 1730 |
| 390 | 3.97, 0.10 | 3.55, 0.11 | 1.62, 4.65 | 11.0 9.4 24.2 | 2193 |
| 395 | 3.99, 0.05 | 3.65, 0.08 | 1.40, 1.90 | 11.1 9.8 10.1 | 1205 |
| 400 | 4.03, 0.03 | 3.72, 0.06 | 2.08, 0.90 | 11.2 10.1 5.1 | 551 |
| 405 | 4.06, 0.02 | 3.78, 0.05 | 2.57, 0.51 | 11.3 10.3 5.8 | 299 |
| 410 | 4.09, 0.02 | 3.83, 0.04 | 2.90, 0.32 | 11.4 10.5 6.9 | 190 |
| 415 | 4.11, 0.02 | 3.87, 0.04 | 3.13, 0.22 | 11.5 10.6 7.8 | 133 |
| 420 | 4.14, 0.02 | 3.91, 0.03 | 3.30, 0.16 | 11.6 10.8 8.4 | 100 |
| 425 | 4.16, 0.01 | 3.94, 0.03 | 3.43, 0.13 | 11.7 10.9 8.9 | 79.3 |
| 430 | 4.18, 0.01 | 3.97, 0.02 | 3.53, 0.10 | 11.8 11.0 9.3 | 65.0 |
| 435 | 4.20, 0.01 | 4.00, 0.02 | 3.62, 0.08 | 11.8 11.1 9.7 | 54.8 |
| 440 | 4.22, 0.01 | 4.03, 0.02 | 3.69, 0.07 | 11.9 11.2 9.9 | 47.1 |
| 445 | 4.23, 0.01 | 4.05, 0.02 | 3.74, 0.06 | 12.0 11.3 10.1 | 41.3 |
| 450 | 4.25, 0.01 | 4.07, 0.02 | 3.79, 0.05 | 12.0 11.4 10.3 | 36.7 |
| 455 | 4.26, 0.01 | 4.09, 0.02 | 3.84, 0.04 | 12.1 11.5 10.5 | 32.9 |

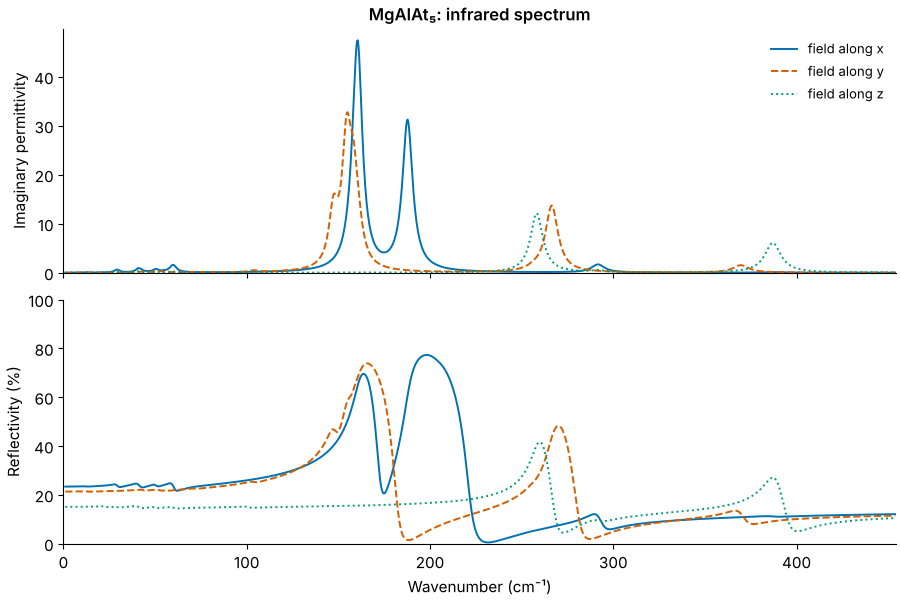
The imaginary permittivity (top) and the reflectivity at normal incidence (bottom) of polymorph S5 of MgAlAt5, for light polarised along each Cartesian axis. Each line has an assumed width of 3 cm⁻¹ plus 2% of its frequency.

Without damping, the widest bands of negative permittivity are 188–221 cm⁻¹ along x; 161–182 cm⁻¹ along y; 258–268 cm⁻¹ along z.

## Error bars

The whole strength is 1327 ± 167 km/mol per formula unit. Worked out again, it changes by 166.5 with the Born charges raised by the program's estimate of their error.

The error bars are numerical, and rounded up. They leave out the functional's own error, which is usually the larger, and all effects of temperature.

## Limits

Widths are assumed. Overtones, combinations, free carriers and the shifts that a powder's grains cause are left out.
